# Carrier masses and polarons: TiBe2Se3O10, polymorph S1

The bands are VASP's, in r²SCAN, with a Hubbard U where the polymorph has one.

The nominal charges in TiBe2Se3O10 are Ti +4, Be +2, Se +4 and O -2.

## Carrier masses and polarons of TiBe2Se3O10 (S1)

The values are those of state S1, which stands for the polymorph.

### The bands

The cell, in Å, is the one relaxed in r²SCAN+rVV10, with 16 atoms. Tensors below are in its Cartesian frame, directions in square brackets are the nearest short multiples of its vectors, within 8°, and k-points are fractions of its reciprocal vectors.

```
    4.5127    -0.0027    -0.0139
    2.0658     6.7133    -0.0053
    1.5776     2.8432     6.9926
```

The density was found in r²SCAN without spin–orbit coupling, in VASP, with plane waves to 500 eV on a 6×4×4 mesh. rVV10, which serves the forces, is left out.

VASP printed these iterations, with the energy, its change and the residuals:

```
       N       E                     dE             d eps       ncg     rms          rms(c)
DAV:   1    -0.155977772062E+03   -0.15598E+03   -0.31987E+00 11184   0.267E+01    0.423E+00
DAV:   2    -0.155563728210E+03    0.41404E+00   -0.12057E+00 12352   0.206E+01    0.259E+00
DAV:   3    -0.155464575258E+03    0.99153E-01   -0.19608E-01 11816   0.836E+00    0.585E-01
DAV:   4    -0.155461769325E+03    0.28059E-02   -0.33786E-02 12168   0.198E+00    0.246E-01
DAV:   5    -0.155461738655E+03    0.30670E-04   -0.34591E-03 11472   0.533E-01    0.125E-01
DAV:   6    -0.155461677025E+03    0.61630E-04   -0.73124E-04 12968   0.277E-01    0.369E-02
DAV:   7    -0.155461692849E+03   -0.15824E-04   -0.94992E-05  8360   0.117E-01    0.166E-02
DAV:   8    -0.155461679954E+03    0.12895E-04   -0.24541E-05  4904   0.574E-02    0.548E-03
DAV:   9    -0.155461664491E+03    0.15464E-04   -0.12052E-05  4760   0.536E-02    0.264E-03
DAV:  10    -0.155461650616E+03    0.13875E-04   -0.63903E-06  4960   0.347E-02    0.121E-03
DAV:  11    -0.155461643708E+03    0.69080E-05   -0.37726E-06  4776   0.311E-02    0.753E-04
DAV:  12    -0.155461640668E+03    0.30402E-05   -0.24828E-06  4712   0.229E-02
   1 F= -.15546164E+03 E0= -.15546164E+03  d E =-.414472E-26
```

Transport needs the bands' slopes within a few kT of each edge, which a uniform mesh smooths over where a valley is narrow. So the levels were found on a 10×8×6 mesh. No band bends sharply enough near an edge to need a finer spacing there. The mesh has 244 distinct k-points. 8 valence and 4 conduction bands come within 1.2 eV of the edges, and BoltzTraP2 fitted each by a Fourier series that reaches 92 Å in real space. The density, the levels and the fit took 689 s on 16 CPUs (Intel Xeon @ 2.80GHz).

These are the levels in eV that VASP returned at the 160 k-points that come nearest to either edge, with the nearest first. V1 is the highest valence level and C1 the lowest conduction level.

| k | V3 | V2 | V1 | C1 | C2 | C3 |
| --- | --- | --- | --- | --- | --- | --- |
| (0, 0, 0.5) | 0.7806 | 0.9925 | 1.2362 | 5.1217 | 5.4961 | 5.7655 |
| (0.1, −0.125, 0.333) | 0.7979 | 0.9737 | 1.2574 | 5.1238 | 5.5373 | 5.7763 |
| (0, 0.25, −0.167) | 0.7862 | 1.0292 | 1.2701 | 5.1343 | 5.5152 | 5.8107 |
| (0, 0.125, −0.333) | 0.7650 | 0.9839 | 1.2573 | 5.1255 | 5.5049 | 5.7788 |
| (0, 0.375, −0.167) | 0.8471 | 1.0893 | 1.2687 | 5.1424 | 5.5123 | 5.8439 |
| (0.1, 0, 0.5) | 0.7906 | 0.9758 | 1.2229 | 5.1271 | 5.5319 | 5.7614 |
| (0.1, 0, 0.333) | 0.7535 | 0.9543 | 1.2162 | 5.1277 | 5.5498 | 5.7622 |
| (0.1, −0.25, 0.167) | 0.8339 | 1.0273 | 1.2633 | 5.1361 | 5.5348 | 5.8085 |
| (0, 0.5, 0) | 0.8416 | 1.1220 | 1.2627 | 5.1399 | 5.5057 | 5.8652 |
| (0.1, −0.25, 0.333) | 0.8831 | 1.0293 | 1.2608 | 5.1471 | 5.5564 | 5.8035 |
| (0, 0, 0.333) | 0.7761 | 0.9870 | 1.2142 | 5.1347 | 5.5284 | 5.7720 |
| (0, 0.25, −0.333) | 0.8191 | 1.0318 | 1.2595 | 5.1430 | 5.5240 | 5.8044 |
| (0.1, −0.375, 0.167) | 0.8709 | 1.0829 | 1.2587 | 5.1459 | 5.5389 | 5.8358 |
| (0.1, 0.125, 0.5) | 0.7819 | 0.9747 | 1.1958 | 5.1378 | 5.5377 | 5.7622 |
| (0, 0.125, 0.5) | 0.8020 | 1.0125 | 1.2205 | 5.1387 | 5.5231 | 5.7747 |
| (0, 0.125, −0.167) | 0.7245 | 0.9864 | 1.2373 | 5.1389 | 5.5517 | 5.7873 |
| (0.1, −0.125, 0.167) | 0.7556 | 0.9775 | 1.2362 | 5.1410 | 5.5626 | 5.7822 |
| (0, 0.375, 0) | 0.8275 | 1.0917 | 1.2515 | 5.1432 | 5.5259 | 5.8500 |
| (0.2, −0.125, 0.333) | 0.8306 | 0.9229 | 1.2354 | 5.1437 | 5.5993 | 5.7521 |
| (0.1, 0.125, −0.333) | 0.7812 | 0.9606 | 1.2205 | 5.1449 | 5.5293 | 5.7701 |
| (0.2, 0, 0.5) | 0.7949 | 0.9251 | 1.1979 | 5.1473 | 5.6071 | 5.7417 |
| (0.1, 0.5, 0) | 0.8134 | 1.1006 | 1.2478 | 5.1487 | 5.5272 | 5.8426 |
| (0.2, 0, 0.333) | 0.7439 | 0.8929 | 1.2022 | 5.1483 | 5.6051 | 5.7388 |
| (0, 0.25, 0) | 0.7760 | 1.0315 | 1.2246 | 5.1490 | 5.5789 | 5.8162 |
| (0.1, 0.375, −0.167) | 0.7883 | 1.0501 | 1.2460 | 5.1574 | 5.5266 | 5.8246 |
| (0, 0, 0.167) | 0.7496 | 0.9873 | 1.1883 | 5.1496 | 5.6121 | 5.7782 |
| (0.1, −0.125, 0.5) | 0.8472 | 1.0120 | 1.2237 | 5.1517 | 5.5637 | 5.7782 |
| (0, 0.125, 0) | 0.7125 | 1.0013 | 1.1961 | 5.1523 | 5.6384 | 5.7852 |
| (0.2, 0.125, 0.5) | 0.7475 | 0.9143 | 1.1647 | 5.1523 | 5.6043 | 5.7426 |
| (0.1, −0.375, 0) | 0.8134 | 1.0960 | 1.2398 | 5.1524 | 5.5355 | 5.8400 |
| (0.2, −0.25, 0.167) | 0.8156 | 0.9982 | 1.2312 | 5.1530 | 5.5897 | 5.7734 |
| (0, 0, 0) | 0.7268 | 0.9974 | 1.1830 | 5.1531 | 5.6657 | 5.7719 |
| (0.1, 0.125, 0.333) | 0.7761 | 0.9759 | 1.1515 | 5.1541 | 5.6003 | 5.7629 |
| (0.1, 0.25, −0.167) | 0.7455 | 0.9916 | 1.2391 | 5.1545 | 5.5392 | 5.7929 |
| (0.1, 0, 0.167) | 0.7208 | 0.9685 | 1.1904 | 5.1548 | 5.6176 | 5.7647 |
| (0.1, 0.375, 0) | 0.7921 | 1.0560 | 1.2317 | 5.1553 | 5.5532 | 5.8203 |
| (0.1, 0.25, −0.333) | 0.7757 | 0.9819 | 1.2259 | 5.1564 | 5.5316 | 5.7913 |
| (0, 0.5, 0.167) | 0.8674 | 1.1202 | 1.2293 | 5.1567 | 5.5461 | 5.8663 |
| (0.2, −0.25, 0.333) | 0.8833 | 0.9944 | 1.2387 | 5.1659 | 5.6121 | 5.7730 |
| (0, 0.125, 0.333) | 0.8159 | 1.0284 | 1.1470 | 5.1583 | 5.5976 | 5.7813 |
| (0, 0.125, 0.167) | 0.7675 | 0.9998 | 1.1551 | 5.1589 | 5.6681 | 5.7820 |
| (0.5, 0.5, 0) | 0.6800 | 0.7722 | 1.0625 | 5.1590 | 5.6476 | 5.8679 |
| (0.2, −0.375, 0.167) | 0.8315 | 1.0394 | 1.2205 | 5.1613 | 5.5995 | 5.7897 |
| (0.1, 0, −0.333) | 0.8100 | 1.0021 | 1.1818 | 5.1614 | 5.5608 | 5.7726 |
| (0.1, −0.25, 0) | 0.7927 | 1.0397 | 1.2188 | 5.1615 | 5.5769 | 5.8148 |
| (0.1, 0.5, 0.167) | 0.8748 | 1.0900 | 1.2184 | 5.1627 | 5.5738 | 5.8447 |
| (0.2, −0.125, 0.167) | 0.7776 | 0.9377 | 1.2142 | 5.1632 | 5.6025 | 5.7520 |
| (0.4, 0.5, 0) | 0.6996 | 0.8163 | 1.0785 | 5.1635 | 5.6535 | 5.8375 |
| (0, 0.25, 0.167) | 0.7884 | 1.0207 | 1.1584 | 5.1646 | 5.6662 | 5.8138 |
| (0.2, 0.5, 0) | 0.7640 | 1.0360 | 1.2009 | 5.1647 | 5.5899 | 5.7989 |
| (0, 0.375, 0.167) | 0.8492 | 1.0859 | 1.1829 | 5.1650 | 5.6082 | 5.8550 |
| (0.2, 0.125, −0.333) | 0.7805 | 0.9299 | 1.1604 | 5.1651 | 5.6088 | 5.7474 |
| (0.1, 0.125, −0.167) | 0.7696 | 0.9607 | 1.2000 | 5.1659 | 5.5762 | 5.7765 |
| (0.1, 0.25, 0) | 0.7562 | 1.0008 | 1.1981 | 5.1663 | 5.6032 | 5.7900 |
| (0.5, 0.375, 0) | 0.7284 | 0.7828 | 1.0766 | 5.1664 | 5.6413 | 5.8452 |
| (0.4, −0.375, 0) | 0.7302 | 0.8734 | 1.0922 | 5.1674 | 5.6480 | 5.8060 |
| (0.3, −0.25, 0.167) | 0.7769 | 0.9612 | 1.1735 | 5.1679 | 5.6460 | 5.7346 |
| (0.1, 0.125, 0.167) | 0.7512 | 0.9762 | 1.1475 | 5.1680 | 5.6726 | 5.7615 |
| (0.1, −0.125, 0) | 0.7380 | 0.9935 | 1.1908 | 5.1689 | 5.6349 | 5.7825 |
| (0.2, −0.375, 0) | 0.7662 | 1.0582 | 1.2010 | 5.1691 | 5.5849 | 5.7967 |
| (0, 0.375, −0.333) | 0.8792 | 1.0842 | 1.2196 | 5.1696 | 5.5752 | 5.8427 |
| (0.3, −0.125, 0.333) | 0.8182 | 0.9022 | 1.2032 | 5.1697 | 5.6524 | 5.7153 |
| (0.5, 0.375, −0.167) | 0.7052 | 0.8359 | 1.0572 | 5.1697 | 5.6393 | 5.8519 |
| (0.3, 0.5, 0) | 0.7206 | 0.9339 | 1.1315 | 5.1698 | 5.6523 | 5.7848 |
| (0, 0.25, 0.5) | 0.8548 | 1.0516 | 1.1769 | 5.1703 | 5.5943 | 5.8044 |
| (0.2, 0.25, −0.333) | 0.7604 | 0.9073 | 1.1690 | 5.1711 | 5.5951 | 5.7697 |
| (0.5, 0.25, −0.167) | 0.7383 | 0.8754 | 1.0696 | 5.1711 | 5.6205 | 5.8147 |
| (0.4, −0.25, 0.167) | 0.7621 | 0.9258 | 1.1042 | 5.1712 | 5.6253 | 5.7819 |
| (0.1, 0.5, −0.167) | 0.8221 | 1.0989 | 1.2176 | 5.1720 | 5.5475 | 5.8487 |
| (0.4, 0.375, −0.167) | 0.6777 | 0.8123 | 1.0733 | 5.1722 | 5.6569 | 5.8302 |
| (0.1, 0.125, 0) | 0.7450 | 0.9782 | 1.1686 | 5.1730 | 5.6519 | 5.7692 |
| (0.1, 0, 0) | 0.7420 | 0.9813 | 1.1664 | 5.1731 | 5.6695 | 5.7630 |
| (0.1, 0.25, 0.5) | 0.8067 | 0.9956 | 1.1518 | 5.1737 | 5.5850 | 5.7868 |
| (0.3, −0.375, 0.167) | 0.7843 | 0.9747 | 1.1505 | 5.1737 | 5.6532 | 5.7607 |
| (0.4, −0.375, 0.167) | 0.7585 | 0.8961 | 1.0808 | 5.1738 | 5.6395 | 5.8164 |
| (0.1, 0.375, 0.167) | 0.8493 | 1.0418 | 1.1668 | 5.1739 | 5.6302 | 5.8234 |
| (0.3, −0.375, 0) | 0.7359 | 0.9853 | 1.1371 | 5.1739 | 5.6469 | 5.7635 |
| (0.1, −0.375, 0.333) | 0.9242 | 1.0754 | 1.2212 | 5.1770 | 5.5994 | 5.8362 |
| (0.3, 0, 0.5) | 0.7979 | 0.8895 | 1.1803 | 5.1743 | 5.6700 | 5.7037 |
| (0.2, −0.125, 0.5) | 0.8717 | 0.9698 | 1.2152 | 5.1745 | 5.6205 | 5.7580 |
| (0.2, 0.375, −0.167) | 0.7494 | 0.9673 | 1.1933 | 5.1750 | 5.5877 | 5.7957 |
| (0.1, 0.25, 0.167) | 0.7933 | 0.9911 | 1.1377 | 5.1752 | 5.6770 | 5.7862 |
| (0.4, 0.375, 0) | 0.7183 | 0.7864 | 1.0827 | 5.1760 | 5.6513 | 5.8312 |
| (0.2, 0.25, −0.167) | 0.7621 | 0.9186 | 1.1786 | 5.1767 | 5.6104 | 5.7632 |
| (0, 0.25, 0.333) | 0.8602 | 1.0484 | 1.1034 | 5.1768 | 5.6736 | 5.8094 |
| (0.2, 0.375, 0) | 0.7595 | 0.9849 | 1.1814 | 5.1768 | 5.6156 | 5.7809 |
| (0.3, 0, 0.333) | 0.7838 | 0.8315 | 1.1900 | 5.1774 | 5.6522 | 5.7108 |
| (0.4, 0.25, −0.167) | 0.7382 | 0.8296 | 1.0715 | 5.1775 | 5.6496 | 5.7942 |
| (0.3, 0.375, −0.167) | 0.6986 | 0.8653 | 1.1260 | 5.1777 | 5.6543 | 5.7872 |
| (0.2, 0.125, 0.333) | 0.7193 | 0.9086 | 1.1500 | 5.1779 | 5.6315 | 5.7427 |
| (0.3, 0.125, 0.5) | 0.7300 | 0.8619 | 1.1507 | 5.1779 | 5.6604 | 5.7268 |
| (0.1, 0, −0.167) | 0.7968 | 0.9880 | 1.1515 | 5.1791 | 5.6273 | 5.7769 |
| (0.1, 0.25, 0.333) | 0.8182 | 1.0020 | 1.0948 | 5.1799 | 5.6685 | 5.7850 |
| (0.3, 0.125, −0.333) | 0.7547 | 0.9121 | 1.1123 | 5.1809 | 5.6841 | 5.7118 |
| (0.5, 0.25, 0) | 0.7609 | 0.8494 | 1.0998 | 5.1809 | 5.6205 | 5.8060 |
| (0.3, −0.125, 0.167) | 0.7672 | 0.9107 | 1.1818 | 5.1811 | 5.6457 | 5.7150 |
| (0.3, 0.25, −0.333) | 0.7078 | 0.8705 | 1.1095 | 5.1814 | 5.6615 | 5.7601 |
| (0.4, −0.25, 0) | 0.7440 | 0.9311 | 1.1105 | 5.1823 | 5.6303 | 5.7727 |
| (0.2, 0.5, 0.167) | 0.8337 | 1.0300 | 1.1794 | 5.1826 | 5.6264 | 5.7934 |
| (0.3, 0.25, −0.167) | 0.7532 | 0.8379 | 1.1128 | 5.1830 | 5.6737 | 5.7487 |
| (0.1, −0.375, −0.167) | 0.8196 | 1.1054 | 1.1750 | 5.1842 | 5.5985 | 5.8450 |
| (0.2, −0.25, 0) | 0.7597 | 1.0291 | 1.1921 | 5.1842 | 5.6038 | 5.7768 |
| (0.4, −0.125, 0.167) | 0.7674 | 0.9135 | 1.1363 | 5.1842 | 5.6097 | 5.7605 |
| (0.1, 0.375, −0.333) | 0.8182 | 1.0309 | 1.1980 | 5.1843 | 5.5681 | 5.8299 |
| (0.3, 0.375, 0) | 0.7263 | 0.8802 | 1.1216 | 5.1843 | 5.6619 | 5.7817 |
| (0.2, 0, 0.167) | 0.7175 | 0.9208 | 1.1770 | 5.1847 | 5.6403 | 5.7363 |
| (0.5, 0.125, −0.167) | 0.7736 | 0.9073 | 1.1024 | 5.1847 | 5.5942 | 5.7892 |
| (0.5, 0.5, 0.167) | 0.7330 | 0.8022 | 1.0766 | 5.1847 | 5.6463 | 5.8641 |
| (0, 0.5, 0.333) | 0.8975 | 1.1064 | 1.1570 | 5.1849 | 5.6393 | 5.8679 |
| (0.4, 0.5, −0.167) | 0.7046 | 0.8264 | 1.0968 | 5.1854 | 5.6573 | 5.8307 |
| (0.1, −0.25, 0.5) | 0.9180 | 1.0540 | 1.1957 | 5.1859 | 5.6189 | 5.8075 |
| (0.1, −0.125, −0.333) | 0.8666 | 1.0626 | 1.1274 | 5.1859 | 5.6209 | 5.7892 |
| (0, 0.375, 0.333) | 0.8810 | 1.0695 | 1.1183 | 5.1860 | 5.6851 | 5.8532 |
| (0.1, −0.125, −0.167) | 0.8169 | 1.0105 | 1.1385 | 5.1860 | 5.6676 | 5.7859 |
| (0.3, −0.25, 0.333) | 0.8399 | 0.9685 | 1.1953 | 5.1865 | 5.6560 | 5.7345 |
| (0.4, −0.125, 0.333) | 0.7923 | 0.9404 | 1.1542 | 5.1865 | 5.6091 | 5.7631 |
| (0.2, 0, −0.333) | 0.8220 | 0.9873 | 1.1467 | 5.1870 | 5.6240 | 5.7517 |
| (0.1, −0.25, −0.167) | 0.8013 | 1.0493 | 1.1550 | 5.1880 | 5.6532 | 5.8150 |
| (0.4, 0.25, −0.333) | 0.6739 | 0.9057 | 1.0784 | 5.1881 | 5.6474 | 5.7988 |
| (0.4, 0.125, −0.333) | 0.7406 | 0.9375 | 1.0958 | 5.1885 | 5.6338 | 5.7633 |
| (0.2, 0.25, 0.5) | 0.7535 | 0.9212 | 1.1289 | 5.1897 | 5.6174 | 5.7674 |
| (0.5, 0.125, −0.333) | 0.7620 | 0.9617 | 1.1091 | 5.1903 | 5.5928 | 5.7909 |
| (0.5, 0.125, 0) | 0.7620 | 0.9263 | 1.1125 | 5.1910 | 5.5902 | 5.7883 |
| (0.3, −0.25, 0) | 0.7372 | 0.9991 | 1.1448 | 5.1911 | 5.6467 | 5.7358 |
| (0, 0.375, 0.5) | 0.8996 | 1.0782 | 1.1330 | 5.1912 | 5.6649 | 5.8473 |
| (0.2, −0.25, 0.5) | 0.9122 | 1.0237 | 1.2040 | 5.2108 | 5.6485 | 5.7779 |
| (0.2, 0.5, −0.167) | 0.7837 | 1.0250 | 1.1821 | 5.1916 | 5.5881 | 5.8154 |
| (0.4, 0.5, 0.167) | 0.7662 | 0.8415 | 1.0782 | 5.1932 | 5.6468 | 5.8420 |
| (0.5, 0.25, −0.333) | 0.7303 | 0.9476 | 1.0863 | 5.1933 | 5.6126 | 5.8198 |
| (0.1, 0.375, 0.333) | 0.8792 | 1.0323 | 1.0944 | 5.1934 | 5.6899 | 5.8297 |
| (0.3, 0.5, −0.167) | 0.7395 | 0.9159 | 1.1342 | 5.1934 | 5.6462 | 5.7948 |
| (0.4, 0, 0.5) | 0.7789 | 0.9392 | 1.1618 | 5.1934 | 5.6141 | 5.7531 |
| (0.2, −0.375, 0.333) | 0.8896 | 1.0382 | 1.2020 | 5.1981 | 5.6414 | 5.7925 |
| (0.1, 0.5, 0.333) | 0.9192 | 1.0763 | 1.1506 | 5.1935 | 5.6542 | 5.8519 |
| (0.5, 0, 0) | 0.7615 | 0.9554 | 1.1160 | 5.1941 | 5.5752 | 5.7863 |
| (0.4, 0.125, −0.167) | 0.7815 | 0.8894 | 1.0909 | 5.1942 | 5.6295 | 5.7635 |
| (0.2, 0.125, −0.167) | 0.7998 | 0.9267 | 1.1404 | 5.1947 | 5.6372 | 5.7449 |
| (0.3, −0.125, 0.5) | 0.8529 | 0.9464 | 1.2003 | 5.1966 | 5.6607 | 5.7181 |
| (0.4, 0.25, 0) | 0.7359 | 0.8390 | 1.0957 | 5.1953 | 5.6419 | 5.7939 |
| (0.4, 0, 0.333) | 0.7789 | 0.8894 | 1.1693 | 5.1955 | 5.6068 | 5.7582 |
| (0.3, 0.5, 0.167) | 0.7834 | 0.9465 | 1.1190 | 5.1962 | 5.6602 | 5.7861 |
| (0.4, −0.25, 0.333) | 0.8093 | 0.9559 | 1.1334 | 5.1964 | 5.6168 | 5.7870 |
| (0.2, 0.25, 0) | 0.7628 | 0.9439 | 1.1481 | 5.1966 | 5.6529 | 5.7533 |
| (0.4, −0.125, 0) | 0.7471 | 0.9602 | 1.1220 | 5.1969 | 5.6077 | 5.7616 |
| (0.4, 0.125, 0.5) | 0.7345 | 0.8991 | 1.1490 | 5.1977 | 5.6231 | 5.7701 |
| (0, 0.5, 0.5) | 0.9093 | 1.0674 | 1.1338 | 5.1978 | 5.6912 | 5.8685 |
| (0.2, −0.125, 0) | 0.7366 | 0.9795 | 1.1722 | 5.1990 | 5.6425 | 5.7519 |
| (0.5, 0, 0.5) | 0.7800 | 0.9727 | 1.1479 | 5.1999 | 5.5806 | 5.7806 |
| (0.5, 0, 0.167) | 0.7869 | 0.9271 | 1.1301 | 5.2008 | 5.5752 | 5.7869 |
| (0.3, −0.25, 0.5) | 0.8686 | 0.9875 | 1.1942 | 5.2303 | 5.6675 | 5.7395 |
| (0.1, 0.375, 0.5) | 0.8500 | 1.0295 | 1.1138 | 5.2019 | 5.6527 | 5.8312 |
| (0.1, −0.25, −0.333) | 0.9067 | 1.0904 | 1.1005 | 5.2020 | 5.6723 | 5.8136 |
| (0.3, 0, −0.333) | 0.8202 | 0.9486 | 1.1389 | 5.2024 | 5.6697 | 5.7117 |
| (0.3, 0.125, −0.167) | 0.7777 | 0.8992 | 1.1006 | 5.2029 | 5.6902 | 5.7074 |
| (0.2, 0.375, −0.333) | 0.7784 | 0.9310 | 1.1623 | 5.2031 | 5.5994 | 5.8061 |
| (0.2, 0.375, 0.167) | 0.8153 | 0.9887 | 1.1274 | 5.2033 | 5.6623 | 5.7824 |
| (0.1, 0.5, −0.333) | 0.8525 | 1.0785 | 1.1556 | 5.2034 | 5.6272 | 5.8552 |
| (0.5, 0, 0.333) | 0.7920 | 0.9431 | 1.1442 | 5.2034 | 5.5778 | 5.7844 |
| (0.4, 0, 0.167) | 0.7696 | 0.8941 | 1.1505 | 5.2041 | 5.6025 | 5.7590 |
| (0.2, 0.125, 0.167) | 0.7175 | 0.9360 | 1.1305 | 5.2046 | 5.6824 | 5.7366 |

BoltzTraP2 returned 1.2764 eV for the valence band's top and 5.1191 eV for the conduction band's bottom. Their difference is a gap of 3.843 eV, against 3.840 eV in the run that relaxed the cell, which had rVV10 and other settings. A semilocal gap is too narrow, and a hybrid functional widens it by mixing in exact exchange. In separate runs in our DFT code, the dielectric-dependent hybrid of r²SCAN made this state's gap 2.682 eV wider than r²SCAN did, so for transport the two sides were moved that much further apart. That matters only for carriers that heat excites across it, and leaves the masses as they are.

A series can swing between its points, so 40 further k-points beside the edges were calculated and kept out of the fit:

| k | V1 calculated | V1 fitted | C1 calculated | C1 fitted |
| --- | --- | --- | --- | --- |
| (−0.007, −0.005, −0.495) | 1.2360 | 1.2360 | 5.1217 | 5.1217 |
| (−0.005, 0.014, 0.474) | 1.2339 | 1.2340 | 5.1231 | 5.1232 |
| (0.019, −0.035, 0.484) | 1.2373 | 1.2373 | 5.1226 | 5.1227 |
| (0.035, 0.028, 0.432) | 1.2241 | 1.2243 | 5.1242 | 5.1244 |
| (−0.007, 0.12, −0.329) | 1.2574 | 1.2574 | 5.1245 | 5.1245 |
| (−0.005, 0.139, −0.359) | 1.2586 | 1.2585 | 5.1263 | 5.1263 |
| (0.019, 0.09, −0.35) | 1.2454 | 1.2454 | 5.1277 | 5.1276 |
| (0.035, 0.153, −0.402) | 1.2416 | 1.2414 | 5.1344 | 5.1345 |
| (−0.007, 0.245, −0.162) | 1.2693 | 1.2693 | 5.1338 | 5.1338 |
| (−0.005, 0.264, −0.193) | 1.2746 | 1.2746 | 5.1337 | 5.1337 |
| (0.019, 0.215, −0.183) | 1.2631 | 1.2631 | 5.1360 | 5.1361 |
| (0.035, 0.278, −0.235) | 1.2672 | 1.2672 | 5.1414 | 5.1415 |
| (−0.007, 0.37, −0.162) | 1.2704 | 1.2703 | 5.1410 | 5.1410 |
| (−0.005, 0.389, −0.193) | 1.2620 | 1.2618 | 5.1470 | 5.1469 |
| (0.019, 0.34, −0.183) | 1.2704 | 1.2704 | 5.1418 | 5.1419 |
| (0.035, 0.403, −0.235) | 1.2424 | 1.2423 | 5.1597 | 5.1596 |
| (−0.007, 0.495, 0.005) | 1.2625 | 1.2625 | 5.1400 | 5.1400 |
| (−0.005, −0.486, −0.026) | 1.2607 | 1.2607 | 5.1407 | 5.1408 |
| (0.019, 0.465, −0.016) | 1.2624 | 1.2623 | 5.1404 | 5.1404 |
| (0.035, −0.472, −0.068) | 1.2494 | 1.2496 | 5.1471 | 5.1471 |
| (0.093, −0.005, 0.338) | 1.2199 | 1.2200 | 5.1258 | 5.1259 |
| (0.095, 0.014, 0.307) | 1.2061 | 1.2062 | 5.1333 | 5.1333 |
| (0.119, −0.035, 0.317) | 1.2265 | 1.2267 | 5.1276 | 5.1276 |
| (0.135, 0.028, 0.265) | 1.1891 | 1.1894 | 5.1499 | 5.1498 |
| (0.093, −0.005, −0.495) | 1.2245 | 1.2246 | 5.1274 | 5.1274 |
| (0.095, 0.014, 0.474) | 1.2230 | 1.2230 | 5.1234 | 5.1235 |
| (0.119, −0.035, 0.484) | 1.2253 | 1.2253 | 5.1313 | 5.1313 |
| (0.135, 0.028, 0.432) | 1.2089 | 1.2087 | 5.1276 | 5.1278 |
| (0.093, −0.255, 0.171) | 1.2660 | 1.2659 | 5.1352 | 5.1351 |
| (0.095, −0.236, 0.14) | 1.2578 | 1.2578 | 5.1382 | 5.1381 |
| (0.119, −0.285, 0.15) | 1.2590 | 1.2591 | 5.1407 | 5.1407 |
| (0.135, −0.222, 0.099) | 1.2359 | 1.2362 | 5.1524 | 5.1523 |
| (0.093, −0.255, 0.338) | 1.2598 | 1.2599 | 5.1485 | 5.1485 |
| (0.095, −0.236, 0.307) | 1.2672 | 1.2666 | 5.1387 | 5.1387 |
| (0.119, −0.285, 0.317) | 1.2549 | 1.2548 | 5.1555 | 5.1554 |
| (0.135, −0.222, 0.265) | 1.2610 | 1.2605 | 5.1377 | 5.1377 |
| (0.093, −0.13, 0.338) | 1.2594 | 1.2593 | 5.1238 | 5.1238 |
| (0.095, −0.111, 0.307) | 1.2542 | 1.2541 | 5.1227 | 5.1227 |
| (0.119, −0.16, 0.317) | 1.2598 | 1.2597 | 5.1297 | 5.1297 |
| (0.135, −0.097, 0.265) | 1.2386 | 1.2387 | 5.1326 | 5.1326 |

Over all the bands, weighted by how near each level is to its edge, the root mean square miss is 0.2 meV. The series overshoots the calculated edges by 6 meV at most.

### Valleys and band edges

A valley is a minimum of a band's distance from the gap. Minima with a barrier of under 15 meV between them count as one valley, which is placed at a point of symmetry if it holds one, and its depth is that of its lowest point. These lie within 0.3 eV of their edge. Copies are those that symmetry makes, less any that are joined in that way, and more copies or bands hold more carriers at the same energy.

| Carriers | k | Depth (eV) | Copies | Bands |
| --- | --- | --- | --- | --- |
| holes | (0, 0.5, 0) | 0.000 | 1 | 1 |
| holes | (0, 0.5, 0) | 0.154 | 1 | 1 |
| electrons | (0, 0, 0.5) | 0.000 | 1 | 1 |

The highest valence band is 0.21 eV wide among the calculated points, and the lowest conduction band 0.15 eV.

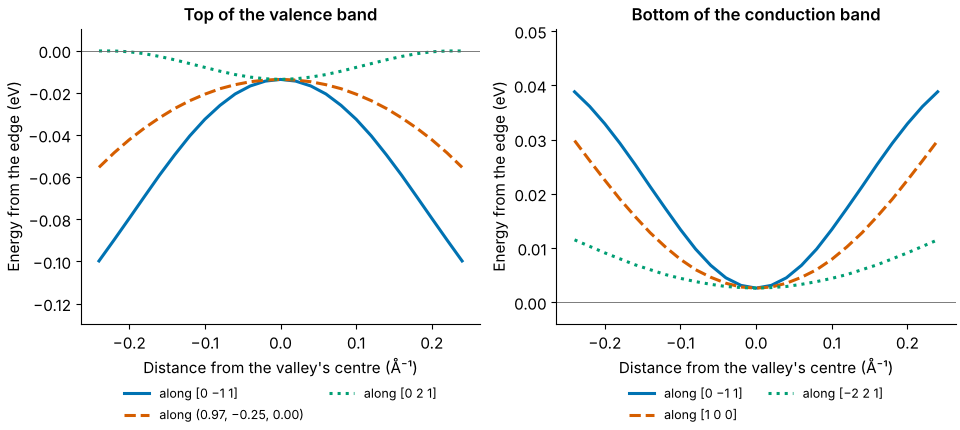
The interpolated bands of TiBe2Se3O10 (S1) near each edge, in r²SCAN, along the three principal axes of that side's conductivity. Thick lines are the band at the edge, and thin ones any of the next three that come into view. The two panels have their own scales.

The band at the holes' edge, in eV from that edge, through k = (0, 0.5, 0):

| Distance (Å⁻¹) | Along [0 −1 1] | Along (0.97, −0.25, 0.00) | Along [0 2 1] |
| --- | --- | --- | --- |
| −0.24 | −0.0998 | −0.0554 | −0.0002 |
| −0.22 | −0.0898 | −0.0485 | −0.0002 |
| −0.20 | −0.0796 | −0.0423 | −0.0006 |
| −0.18 | −0.0693 | −0.0368 | −0.0015 |
| −0.16 | −0.0591 | −0.0319 | −0.0028 |
| −0.14 | −0.0495 | −0.0275 | −0.0044 |
| −0.12 | −0.0405 | −0.0238 | −0.0062 |
| −0.10 | −0.0326 | −0.0207 | −0.0080 |
| −0.08 | −0.0260 | −0.0181 | −0.0098 |
| −0.06 | −0.0206 | −0.0162 | −0.0114 |
| −0.04 | −0.0168 | −0.0148 | −0.0126 |
| −0.02 | −0.0145 | −0.0140 | −0.0134 |
| 0.00 | −0.0137 | −0.0137 | −0.0137 |
| 0.02 | −0.0145 | −0.0140 | −0.0134 |
| 0.04 | −0.0168 | −0.0148 | −0.0126 |
| 0.06 | −0.0206 | −0.0162 | −0.0114 |
| 0.08 | −0.0260 | −0.0181 | −0.0098 |
| 0.10 | −0.0326 | −0.0207 | −0.0080 |
| 0.12 | −0.0405 | −0.0238 | −0.0062 |
| 0.14 | −0.0495 | −0.0275 | −0.0044 |
| 0.16 | −0.0591 | −0.0319 | −0.0028 |
| 0.18 | −0.0693 | −0.0368 | −0.0015 |
| 0.20 | −0.0796 | −0.0423 | −0.0006 |
| 0.22 | −0.0898 | −0.0485 | −0.0002 |
| 0.24 | −0.0998 | −0.0554 | −0.0002 |

Its rise is its mean move away from the gap at ±0.04 Å⁻¹, and a parabola has m/mₑ = 3.81 eV Å² × k² over that rise. These masses are the fitted series' at this one point, and the next section's average over all the warm carriers.

| Along | Rise (meV) | Mass (mₑ) |
| --- | --- | --- |
| [0 −1 1] | 3.10 | 2.0 |
| (0.97, −0.25, 0.00) | 1.10 | 5.5 |
| [0 2 1] | −1.10 | bends towards the gap |

The band at the electrons' edge, in eV from that edge, through k = (0, 0, 0.5):

| Distance (Å⁻¹) | Along [0 −1 1] | Along [1 0 0] | Along [−2 2 1] |
| --- | --- | --- | --- |
| −0.24 | 0.0388 | 0.0298 | 0.0115 |
| −0.22 | 0.0361 | 0.0261 | 0.0103 |
| −0.20 | 0.0329 | 0.0225 | 0.0091 |
| −0.18 | 0.0293 | 0.0190 | 0.0080 |
| −0.16 | 0.0254 | 0.0158 | 0.0069 |
| −0.14 | 0.0213 | 0.0128 | 0.0060 |
| −0.12 | 0.0173 | 0.0102 | 0.0051 |
| −0.10 | 0.0134 | 0.0079 | 0.0044 |
| −0.08 | 0.0098 | 0.0060 | 0.0038 |
| −0.06 | 0.0068 | 0.0046 | 0.0033 |
| −0.04 | 0.0045 | 0.0035 | 0.0029 |
| −0.02 | 0.0031 | 0.0028 | 0.0027 |
| 0.00 | 0.0026 | 0.0026 | 0.0026 |
| 0.02 | 0.0031 | 0.0028 | 0.0027 |
| 0.04 | 0.0045 | 0.0035 | 0.0029 |
| 0.06 | 0.0068 | 0.0046 | 0.0033 |
| 0.08 | 0.0098 | 0.0060 | 0.0038 |
| 0.10 | 0.0134 | 0.0079 | 0.0044 |
| 0.12 | 0.0173 | 0.0102 | 0.0051 |
| 0.14 | 0.0213 | 0.0128 | 0.0060 |
| 0.16 | 0.0254 | 0.0158 | 0.0069 |
| 0.18 | 0.0293 | 0.0190 | 0.0080 |
| 0.20 | 0.0329 | 0.0225 | 0.0091 |
| 0.22 | 0.0361 | 0.0261 | 0.0103 |
| 0.24 | 0.0388 | 0.0298 | 0.0115 |

Its rises and masses are found in the same way.

| Along | Rise (meV) | Mass (mₑ) |
| --- | --- | --- |
| [0 −1 1] | 1.90 | 3.2 |
| [1 0 0] | 0.90 | 6.8 |
| [−2 2 1] | 0.30 | 20 |

### Effective masses

The mass that counts for conduction averages over every valley and band that the carriers occupy. With one time τ between collisions, σ = ne²τ/m, so the calculated σ/τ and n give the tensor 1/m without any knowledge of τ.

For holes at 300 K, BoltzTraP2 returned these densities and conductivities, with σ/τ in 10¹⁶ S/(m s):

| Fermi level into the band (eV) | Holes per cm³ | xx | xy | xz | yy | yz | zz |
| --- | --- | --- | --- | --- | --- | --- | --- |
| −0.270 | 1.36×10¹⁶ | 0.0059 | −0.0001 | −0.0009 | 0.0054 | −0.0036 | 0.0105 |
| −0.250 | 2.95×10¹⁶ | 0.0127 | −0.0002 | −0.0020 | 0.0117 | −0.0078 | 0.0229 |
| −0.230 | 6.39×10¹⁶ | 0.0275 | −0.0005 | −0.0044 | 0.0254 | −0.0170 | 0.0495 |
| −0.210 | 1.39×10¹⁷ | 0.0596 | −0.0011 | −0.0095 | 0.0551 | −0.0368 | 0.1074 |
| −0.190 | 3.00×10¹⁷ | 0.1292 | −0.0024 | −0.0205 | 0.1193 | −0.0797 | 0.2327 |
| −0.170 | 6.51×10¹⁷ | 0.2801 | −0.0052 | −0.0444 | 0.2586 | −0.1726 | 0.5043 |
| −0.150 | 1.41×10¹⁸ | 0.6067 | −0.0113 | −0.0962 | 0.5602 | −0.3739 | 1.0925 |
| −0.130 | 3.05×10¹⁸ | 1.3131 | −0.0244 | −0.2081 | 1.2125 | −0.8091 | 2.3647 |
| −0.110 | 6.60×10¹⁸ | 2.8374 | −0.0531 | −0.4495 | 2.6201 | −1.7479 | 5.1095 |
| −0.090 | 1.42×10¹⁹ | 6.1091 | −0.1156 | −0.9670 | 5.6413 | −3.7612 | 11.0002 |
| −0.070 | 3.05×10¹⁹ | 13.0536 | −0.2531 | −2.0630 | 12.0543 | −8.0266 | 23.5007 |
| −0.050 | 6.45×10¹⁹ | 27.4607 | −0.5589 | −4.3248 | 25.3613 | −16.8392 | 49.4193 |

Between those rows, the 1.0×10¹⁷ holes per cm³ of a net doping of 10¹⁷ have this σ/τ, in the same unit:

```
    0.043050    -0.000797    -0.006824
   -0.000797     0.039752    -0.026533
   -0.006824    -0.026533     0.077527
```

Dividing by ne²/mₑ = 0.2818, also in that unit, gives 1/m in 1/mₑ:

```
    0.15277    -0.00283    -0.02422
   -0.00283     0.14107    -0.09416
   -0.02422    -0.09416     0.27512
```

Its principal masses are 3.1 along [0 −1 1], 6.5 along (0.97, −0.25, 0.00) and 11 along [0 2 1]. The conductivity mass of grains side by side is their harmonic mean, 5.27 mₑ. The Fermi level lies 0.218 eV from the edge, inside the gap, where one parabolic band of free electrons would hold 5.37×10¹⁵ per cm³. The density-of-states mass is therefore (1.00×10¹⁷/5.37×10¹⁵)^(2/3) = 7.02 mₑ.

With four different tenths of the k-points left out of the fit, though never the two at the edges, the conductivity mass is 5.267, 5.283, 5.275 and 5.279. Its largest change, 0.0098 mₑ, is taken as the error from the sampling.

For electrons at 300 K, BoltzTraP2 returned these densities and conductivities, with σ/τ in 10¹⁶ S/(m s):

| Fermi level into the band (eV) | Electrons per cm³ | xx | xy | xz | yy | yz | zz |
| --- | --- | --- | --- | --- | --- | --- | --- |
| −0.290 | 1.47×10¹⁶ | 0.0030 | 0.0002 | 0.0000 | 0.0020 | −0.0018 | 0.0044 |
| −0.270 | 3.19×10¹⁶ | 0.0065 | 0.0005 | 0.0001 | 0.0044 | −0.0039 | 0.0095 |
| −0.250 | 6.92×10¹⁶ | 0.0142 | 0.0012 | 0.0001 | 0.0095 | −0.0085 | 0.0205 |
| −0.230 | 1.50×10¹⁷ | 0.0307 | 0.0025 | 0.0003 | 0.0207 | −0.0183 | 0.0445 |
| −0.210 | 3.25×10¹⁷ | 0.0665 | 0.0055 | 0.0006 | 0.0448 | −0.0397 | 0.0965 |
| −0.190 | 7.04×10¹⁷ | 0.1442 | 0.0119 | 0.0013 | 0.0971 | −0.0861 | 0.2092 |
| −0.170 | 1.53×10¹⁸ | 0.3125 | 0.0259 | 0.0028 | 0.2103 | −0.1866 | 0.4534 |
| −0.150 | 3.31×10¹⁸ | 0.6769 | 0.0560 | 0.0061 | 0.4555 | −0.4042 | 0.9822 |
| −0.130 | 7.16×10¹⁸ | 1.4648 | 0.1212 | 0.0130 | 0.9855 | −0.8746 | 2.1257 |
| −0.110 | 1.55×10¹⁹ | 3.1639 | 0.2620 | 0.0271 | 2.1274 | −1.8887 | 4.5926 |
| −0.090 | 3.34×10¹⁹ | 6.8058 | 0.5644 | 0.0544 | 4.5711 | −4.0611 | 9.8851 |
| −0.070 | 7.17×10¹⁹ | 14.5137 | 1.2070 | 0.0985 | 9.7250 | −8.6533 | 21.1072 |

Between those rows, the 1.0×10¹⁷ electrons per cm³ of a net doping of 10¹⁷ have this σ/τ, in the same unit:

```
    0.020480     0.001694     0.000186
    0.001694     0.013784    -0.012230
    0.000186    -0.012230     0.029714
```

Dividing by ne²/mₑ = 0.2818, also in that unit, gives 1/m in 1/mₑ:

```
    0.07268     0.00601     0.00066
    0.00601     0.04892    -0.04340
    0.00066    -0.04340     0.10545
```

Its principal masses are 7.7 along [0 −1 1], 14 along [1 0 0] and over 30 along [−2 2 1]. The conductivity mass of grains side by side is their harmonic mean, 13.2 mₑ. The Fermi level lies 0.240 eV from the edge, inside the gap, where one parabolic band of free electrons would hold 2.29×10¹⁵ per cm³. The density-of-states mass is therefore (1.00×10¹⁷/2.29×10¹⁵)^(2/3) = 12.4 mₑ.

With four different tenths of the k-points left out of the fit, though never the two at the edges, the conductivity mass is 13.21, 13.25, 13.22 and 13.23. Its largest change, 0.041 mₑ, is taken as the error from the sampling. BoltzTraP2's four fits and sums, for both carriers, took 43 s on 4 CPUs (Intel Xeon).

Hotter carriers reach further from the edge, where a band is no longer a parabola and other valleys begin:

| Carriers | T (K) | Lightest | Middle | Heaviest | Conductivity mass | Density-of-states mass |
| --- | --- | --- | --- | --- | --- | --- |
| holes | 300 | 3.07 | 6.52 | 11.2 | 5.27 | 7.02 |
| holes | 600 | 5.45 | 9.90 | 14.0 | 8.44 | 7.40 |
| holes | 900 | 8.55 | 12.9 | 17.7 | 12.0 | 7.38 |
| electrons | 300 | 7.75 | 13.7 | over 30 | 13.2 | 12.4 |
| electrons | 600 | 13.3 | 25.1 | over 30 | 23.2 | 11.4 |
| electrons | 900 | 18.8 | over 30 | over 30 | over 30 | 9.80 |

### Polarons

A carrier in a polar crystal polarises the ions round it, and drags that cloud along. The coupling comes from the gap between the electronic permittivity ε∞ and the static one ε₀, which were calculated with the infrared response:

```
    3.417    -0.077    -0.092
   -0.077     3.246     0.048
   -0.092     0.048     3.344
```

```
    8.333    -0.898    -0.445
   -0.898     6.072     0.132
   -0.445     0.132     6.651
```

For long waves along x, y and z the longitudinal modes are the zeros of ε(ω), and each contributes a part of 1/ε∞ − 1/ε₀, here divided by three for the mean over the directions. The strongest are:

| Wave along | Energy (meV) | Frequency (THz) | Part of 1/ε∞ − 1/ε₀ |
| --- | --- | --- | --- |
| z | 121.4 | 29.34 | 0.0165 |
| x | 120.0 | 29.02 | 0.0145 |
| z | 105.6 | 25.54 | 0.0128 |
| x | 109.0 | 26.35 | 0.0124 |
| y | 121.1 | 29.29 | 0.0121 |
| y | 109.4 | 26.44 | 0.0097 |
| y | 93.9 | 22.72 | 0.0059 |
| x | 88.3 | 21.35 | 0.0038 |
| x | 44.7 | 10.81 | 0.0037 |
| z | 59.5 | 14.38 | 0.0028 |
| y | 76.9 | 18.59 | 0.0027 |
| x | 85.1 | 20.59 | 0.0026 |
| y | 59.4 | 14.36 | 0.0023 |
| x | 103.2 | 24.95 | 0.0022 |
| z | 68.0 | 16.45 | 0.0022 |
| x | 116.6 | 28.19 | 0.0020 |
| y | 43.4 | 10.48 | 0.0020 |
| x | 67.5 | 16.32 | 0.0018 |
| z | 33.7 | 8.14 | 0.0017 |
| x | 77.7 | 18.79 | 0.0015 |
| x | 92.7 | 22.41 | 0.0015 |
| y | 89.9 | 21.74 | 0.0015 |
| x | 43.8 | 10.59 | 0.0014 |
| x | 25.9 | 6.25 | 0.0013 |
| y | 37.0 | 8.95 | 0.0012 |
| z | 41.2 | 9.96 | 0.0012 |
| z | 116.6 | 28.20 | 0.0012 |
| y | 97.0 | 23.46 | 0.0012 |
| z | 83.8 | 20.26 | 0.0011 |
| z | 19.3 | 4.66 | 0.0011 |

All of them add up to 0.1549. They are replaced by the one phonon that a slow carrier would absorb as often, which is 67.5 meV at 300 K.

For holes, with their conductivity mass at 300 K, Fröhlich's coupling is α = (1/ε∞ − 1/ε₀) √(m Ry/ħω) = 0.1549 × √(5.27 × 13.606/0.0675) = 5.05. Feynman's model ties the carrier by a spring to a second particle that stands for the cloud, and chooses its two frequencies v and w, in units of ω, to make the energy least. At 0 K they are 4.06 and 2.13, which binds the polaron by 371 meV. At 300 K the free energy is least for 5.65 and 2.12. The length √(ħ/mω) is 4.6 Å, so the radius is 4.6 × √(3v/(2(v² − w²))) = 2.6 Å. That is under 5 Å, no more than a few bonds, so the continuum fails: its binding isn't to be believed, and its mass and mobility aren't given. Such a carrier is likely to trap itself on one site and move by hopping.

For electrons, with their conductivity mass at 300 K, Fröhlich's coupling is α = (1/ε∞ − 1/ε₀) √(m Ry/ħω) = 0.1549 × √(13.2 × 13.606/0.0675) = 8.00. Feynman's model ties the carrier by a spring to a second particle that stands for the cloud, and chooses its two frequencies v and w, in units of ω, to make the energy least. At 0 K they are 7.58 and 1.40, which binds the polaron by 654 meV. At 300 K the free energy is least for 10.10 and 1.55. The length √(ħ/mω) is 2.9 Å, so the radius is 2.9 × √(3v/(2(v² − w²))) = 1.1 Å. That is under 5 Å, no more than a few bonds, so the continuum fails: its binding isn't to be believed, and its mass and mobility aren't given. Such a carrier is likely to trap itself on one site and move by hopping.

| Carriers | T (K) | Phonon (meV) | α | v | w | Radius (Å) |
| --- | --- | --- | --- | --- | --- | --- |
| holes | 300 | 67.5 | 5.05 | 5.65 | 2.12 | 2.6 |
| holes | 600 | 75.1 | 4.79 | 7.44 | 3.56 | 2.2 |
| holes | 900 | 76.6 | 4.74 | 9.64 | 5.30 | 2.1 |
| electrons | 300 | 67.5 | 8.00 | 10.10 | 1.55 | 1.1 |
| electrons | 600 | 75.1 | 7.58 | 11.05 | 2.63 | 1.1 |
| electrons | 900 | 76.6 | 7.51 | 12.98 | 4.16 | 0.98 |

The model takes one round, parabolic band, with its mass at 300 K in every row, and one phonon, and leaves out the short-range pull of the lattice, which can trap a carrier even where the radius is large.

### The undoped crystal, and its dopants

A band holds carriers as N = 2(m kT/2πħ²)^(3/2) levels at its edge would, with m the density-of-states mass above. Heat then excites nᵢ = √(N_c N_v) exp(−E_g/2kT) of each kind. The gap is 3.843 + 2.682 = 6.525 eV, with the correction from the dielectric-dependent hybrid of r²SCAN, and is kept at its value for atoms at rest. Hybrids differ in how much exact exchange they mix in, and so in the gap. In the calculation of this polymorph's optics, HSE06 widens it by 5.046 − 3.840 = 1.206 eV. That would multiply nᵢ at 300 K by exp((2.682 − 1.206) eV/2kT), which is about 2.5×10¹², and shows how uncertain nᵢ is.

| T (K) | N_c (per cm³) | N_v (per cm³) | E_g/2kT | nᵢ (per cm³) | Fermi level above the valence top (eV) |
| --- | --- | --- | --- | --- | --- |
| 300 | 1.10×10²¹ | 4.67×10²⁰ | 126.19 | 1.12×10⁻³⁴ | 3.251 |
| 600 | 2.75×10²¹ | 1.43×10²¹ | 63.10 | 7.84×10⁻⁷ | 3.245 |
| 900 | 4.00×10²¹ | 2.62×10²¹ | 42.06 | 1740 | 3.246 |

A singly charged acceptor that kept the band's shape would hold one of its holes as a hydrogen atom does. With the mean static permittivity of 7.019, it is bound by 13.606 eV × 5.27/7.019² = 1460 meV, at a radius of 0.529 Å × 7.019/5.27 = 0.70 Å. That is under 5 Å, too small for this picture, so the real level depends on the dopant and is likely to be deep.

A singly charged donor that kept the band's shape would hold one of its electrons as a hydrogen atom does. With the mean static permittivity of 7.019, it is bound by 13.606 eV × 13.2/7.019² = 3650 meV, at a radius of 0.529 Å × 7.019/13.2 = 0.28 Å. That is under 5 Å, too small for this picture, so the real level depends on the dopant and is likely to be deep.

### Limits

A mass's error bar is its largest change when a tenth of the k-points is left out of the fit. That covers the sampling alone, and not the functional or the model. No Boltzmann mobility is given for holes. The holes' conductivity mass is over 3 electron masses, so they would go only about an atomic spacing between collisions, and band transport doesn't describe them. No Boltzmann mobility is given for electrons. The electrons' conductivity mass is over 3 electron masses, so they would go only about an atomic spacing between collisions, and band transport doesn't describe them. Whether the crystal can be doped is a question for its defects.
